# The orderings of Hg2Ge3Ru3Pb4F44 on framework F2

The nominal charges in Hg2Ge3Ru3Pb4F44 are Hg +2, Ge +4, Ru +4, Pb +4 and F -1. This lists ways in which its elements can be arranged on one framework, each relaxed, atoms and cell together. These energies come from a learned interatomic potential, not from DFT, and are for static structures at zero pressure.

Framework F2 was taken from state S25. In its cell of 56 atoms, Ge, Ru, Hg and Pb share sites, which gives 277200 arrangements. With the shared sites taken as alike it has space group P1, and 1 symmetry operations map the cell on itself. 790 distinct ones were relaxed. A lattice cluster expansion proposed most of them, by importance sampling, but every energy is the potential's own. In 380 the atoms left the framework as they relaxed.

The mean cell, in Å and degrees: a 7.756, b 7.943, c 13.703, α 80.0, β 81.0, γ 80.3
Its other atoms, in fractional coordinates:
F 0.020 0.177 0.828
F 0.505 0.233 0.709
F 0.328 0.576 0.683
F 0.950 0.689 0.560
F 0.005 0.838 0.936
F 0.487 0.723 0.937
F 0.821 0.522 0.903
F 0.741 0.005 0.599
F 0.773 0.090 0.017
F 0.492 0.360 0.016
F 0.285 0.924 0.790
F 0.032 0.053 0.663
F 0.646 0.785 0.485
F 0.723 0.760 0.060
F 0.760 0.981 0.801
F 0.822 0.416 0.698
F 0.610 0.729 0.702
F 0.452 0.095 0.908
F 0.021 0.728 0.763
F 0.183 0.330 0.623
F 0.386 0.024 0.600
F 0.205 0.388 0.895
F 0.332 0.636 0.430
F 0.022 0.727 0.140
F 0.656 0.904 0.223
F 0.516 0.234 0.243
F 0.630 0.511 0.310
F 0.994 0.324 0.458
F 0.405 0.999 0.399
F 0.155 0.343 0.098
F 0.612 0.468 0.560
F 0.086 0.993 0.483
F 0.337 0.810 0.259
F 0.173 0.137 0.284
F 0.538 0.458 0.822
F 0.358 0.316 0.432
F 0.172 0.505 0.286
F 0.136 0.070 0.009
F 0.933 0.058 0.181
F 0.972 0.785 0.360
F 0.443 0.573 0.148
F 0.404 0.059 0.114
F 0.780 0.411 0.105
F 0.781 0.094 0.392
The shared sites:
1 0.026 0.946 0.804
2 0.306 0.227 0.000
3 0.417 0.031 0.261
4 0.570 0.489 0.687
5 0.858 0.875 0.470
6 0.629 0.560 0.020
7 0.044 0.459 0.763
8 0.550 0.971 0.726
9 0.190 0.183 0.522
10 0.913 0.310 0.256
11 0.380 0.544 0.317
12 0.887 0.921 0.094

Each line gives the elements on the shared sites in that order, the space group before relaxing if it isn't P1, the number of arrangements that symmetry makes the same as this one, the relaxed volume in Å³/atom, and the energy in meV per atom above the lowest state of Hg2Ge3Ru3Pb4F44 that the search found. These are the 100 lowest of the 790, in no order.

Ge Ge Pb Ru Ru Pb Hg Hg Ru Pb Pb Ge, ×1, 13.97, +11.8
Ge Ge Ru Ru Ru Ge Hg Hg Pb Pb Pb Pb, ×1, 13.71, +7.3
Ge Pb Ru Ge Ru Ru Hg Hg Pb Pb Ge Pb, ×1, 13.72, +3.0
Ge Pb Pb Ru Ru Ru Hg Hg Ge Pb Ge Pb, ×1, 13.78, +9.8
Pb Pb Ge Ru Ru Ru Hg Hg Pb Pb Ge Ge, ×1, 13.98, +9.4
Pb Ge Ge Ru Ru Ru Hg Hg Pb Pb Ge Pb, ×1, 13.68, +13.1
Ge Pb Ge Ru Pb Ru Hg Hg Ru Pb Ge Pb, ×1, 14.08, +13.3
Ge Pb Pb Ge Ru Ge Hg Hg Ru Pb Ru Pb, ×1, 14.52, +13.7
Ru Ge Ge Ru Ge Ru Hg Hg Pb Pb Pb Pb, ×1, 14.15, +15.1
Ge Ru Pb Ru Pb Ru Hg Hg Ge Pb Ge Pb, ×1, 13.52, +10.5, left the framework
Pb Pb Ge Ge Ru Ru Hg Hg Pb Pb Ru Ge, ×1, 14.00, +17.9
Ge Pb Ru Ge Ru Ge Hg Hg Ru Pb Pb Pb, ×1, 14.11, +9.0
Ge Ge Ru Ru Ru Pb Hg Hg Ge Pb Pb Pb, ×1, 13.98, +3.8
Pb Ge Ge Ru Ru Ru Hg Hg Ge Pb Pb Pb, ×1, 13.96, +13.3
Pb Pb Ge Ru Ru Ru Hg Hg Ge Pb Pb Ge, ×1, 14.38, +17.3
Ge Pb Ge Ru Ge Ru Hg Hg Pb Pb Ru Pb, ×1, 13.55, +17.2
Ge Ru Ge Ru Ru Ge Hg Hg Pb Pb Pb Pb, ×1, 13.70, +4.9
Ge Ru Ge Ru Ru Pb Hg Hg Pb Pb Ge Pb, ×1, 13.87, +8.7
Ge Ge Pb Ru Ru Ge Hg Hg Pb Pb Ru Pb, ×1, 13.85, +16.5
Ge Pb Ge Ru Ru Ru Pb Hg Pb Hg Ge Pb, ×1, 13.75, +12.1
Ge Ge Ge Ru Ru Pb Hg Hg Pb Pb Pb Ru, ×1, 13.75, +11.3
Ge Ge Pb Ru Ru Ru Hg Hg Pb Pb Pb Ge, ×1, 13.77, +17.3
Ge Pb Ru Ge Ru Ru Hg Hg Ge Pb Pb Pb, ×1, 14.10, +6.4
Ge Ru Ge Ru Ge Ru Hg Hg Pb Pb Pb Pb, ×1, 13.61, +10.9
Ge Pb Ge Ru Ru Ge Hg Hg Pb Pb Ru Pb, ×1, 13.47, +4.9
Ge Ru Pb Ru Ru Pb Hg Hg Pb Pb Ge Ge, ×1, 14.10, +14.4
Pb Ge Pb Ru Ru Ge Hg Hg Ru Pb Pb Ge, ×1, 13.99, +17.3
Ge Ge Ge Ru Ru Ru Hg Hg Pb Pb Pb Pb, ×1, 13.71, +4.2
Ge Pb Ge Ru Ru Ru Hg Hg Pb Pb Pb Ge, ×1, 13.79, +4.1
Pb Ge Ge Ru Ru Pb Hg Hg Ge Pb Pb Ru, ×1, 13.80, +7.8
Ru Ge Ge Ru Ru Pb Hg Hg Ge Pb Pb Pb, ×1, 13.98, +8.6
Pb Ge Ge Ru Ru Pb Pb Hg Ru Hg Pb Ge, ×1, 13.73, +9.2
Pb Ge Pb Ru Ru Ru Hg Hg Ge Pb Pb Ge, ×1, 14.03, +17.4
Ge Pb Ru Ge Ru Ge Hg Hg Pb Pb Pb Ru, ×1, 13.97, +11.0
Ge Pb Ge Ge Ru Ru Hg Hg Ru Pb Pb Pb, ×1, 13.94, +6.9
Ge Ge Ru Ru Ge Ru Hg Hg Pb Pb Pb Pb, ×1, 13.58, +14.2
Ge Pb Ru Ru Ge Ru Hg Hg Pb Pb Pb Ge, ×1, 14.03, +9.0
Ge Ge Ge Ru Ru Ru Hg Pb Pb Hg Pb Pb, ×1, 13.49, +9.0
Ge Pb Ge Ru Ru Pb Hg Hg Ru Pb Pb Ge, ×1, 14.06, +16.8
Ge Ge Ge Ru Ru Pb Hg Hg Ru Pb Pb Pb, ×1, 13.94, +5.0
Ru Ge Ge Ru Ru Ge Hg Hg Pb Pb Pb Pb, ×1, 13.76, +10.3
Ru Pb Ge Ge Ru Ru Hg Hg Pb Pb Ge Pb, ×1, 13.69, +6.6
Ge Pb Ge Pb Ru Ru Hg Hg Ru Pb Ge Pb, ×1, 14.10, +10.9
Ge Ru Pb Ru Ru Pb Hg Hg Ge Pb Pb Ge, ×1, 14.01, +12.2
Ge Ru Ge Ru Ge Pb Hg Hg Ru Pb Pb Pb, ×1, 14.03, +17.1
Ge Ru Pb Ru Ge Ru Hg Hg Pb Pb Ge Pb, ×1, 13.89, +17.3
Ge Ge Ge Ru Ru Ru Pb Hg Pb Hg Pb Pb, ×1, 13.65, +10.1
Ru Ge Ge Ru Pb Ru Hg Hg Ge Pb Pb Pb, ×1, 13.97, +16.4
Ge Pb Ge Ru Ru Pb Hg Hg Pb Pb Ge Ru, ×1, 13.89, +16.2
Ge Ru Ge Pb Ru Ru Hg Hg Pb Pb Ge Pb, ×1, 13.86, +15.7
Ge Ge Ru Ge Ru Pb Hg Hg Ru Pb Pb Pb, ×1, 14.22, +10.5
Ge Ge Pb Ru Ru Ru Hg Hg Pb Pb Ge Pb, ×1, 13.78, +6.1
Ge Pb Pb Ru Ru Ru Hg Hg Pb Pb Ge Ge, ×1, 13.88, +12.0
Ge Pb Ru Ru Ru Ge Hg Hg Ge Pb Pb Pb, ×1, 13.91, +3.1
Ru Pb Ge Ru Ge Ru Hg Hg Ge Pb Pb Pb, ×1, 14.08, +16.2
Pb Ru Ge Ru Ge Pb Hg Hg Ru Pb Pb Ge, ×1, 13.81, +18.7
Ru Ge Pb Ru Ru Pb Hg Hg Ge Pb Ge Pb, ×1, 13.98, +12.3
Ge Pb Ru Ru Ru Pb Hg Hg Ge Pb Ge Pb, ×1, 14.22, +10.2
Ge Ru Ge Ge Ru Ru Hg Hg Pb Pb Pb Pb, ×1, 13.93, +14.5
Pb Pb Ge Ru Ru Ru Hg Hg Ge Pb Ge Pb, ×1, 14.12, +15.4
Pb Ge Ge Ru Ru Pb Hg Hg Ru Pb Pb Ge, ×1, 13.73, +4.5
Pb Ge Ge Ru Ru Ru Hg Hg Pb Pb Pb Ge, ×1, 13.79, +12.2
Ge Ge Ge Ru Pb Ru Hg Hg Ru Pb Pb Pb, ×1, 13.93, +14.2
Ge Pb Pb Ge Ru Ru Hg Hg Ru Pb Ge Pb, ×1, 14.37, +10.4
Ru Pb Ge Ru Ge Ru Hg Hg Pb Pb Ge Pb, ×1, 13.78, +13.3
Ge Ge Pb Ru Ru Ge Hg Hg Ru Pb Pb Pb, ×1, 14.11, +16.5
Ge Ge Pb Ru Ru Ru Hg Pb Pb Hg Ge Pb, ×1, 13.74, +15.8
Ge Ge Pb Ru Ru Pb Hg Hg Ru Pb Ge Pb, ×1, 13.95, +11.3
Ge Pb Ge Ru Ge Ru Hg Hg Ru Pb Pb Pb, ×1, 13.87, +18.7
Ge Ge Ru Ge Ru Ru Hg Hg Pb Pb Pb Pb, ×1, 14.08, +16.6
Ge Pb Pb Ru Ru Ru Hg Hg Ge Pb Pb Ge, ×1, 14.22, +14.7
Ge Ge Pb Ru Ru Ru Hg Hg Ge Pb Pb Pb, ×1, 14.13, +14.9
Ge Pb Ru Ru Ru Ge Hg Hg Pb Pb Ge Pb, ×1, 13.62, +1.7
Ge Pb Pb Ru Ru Ge Hg Hg Ge Pb Ru Pb, ×1, 13.91, +10.7
Ge Pb Ru Ge Ru Ge Hg Hg Pb Pb Ru Pb, ×1, 14.31, +7.4
Ru Ge Ge Ge Ru Ru Hg Hg Pb Pb Pb Pb, ×1, 13.98, +18.2
Ge Pb Ge Ru Ru Ru Hg Pb Pb Hg Ge Pb, ×1, 13.69, +13.4
Ru Pb Ge Ru Ru Ge Hg Hg Pb Pb Ge Pb, ×1, 13.60, +5.3
Ge Pb Ge Ru Ru Pb Hg Hg Ru Pb Ge Pb, ×1, 14.15, +9.4
Ge Ru Ge Ru Pb Ge Hg Hg Ru Pb Pb Pb, ×1, 13.94, +16.4
Ge Pb Ge Ru Ru Ru Hg Hg Ge Pb Pb Pb, ×1, 13.96, +5.8
Ge Pb Ge Pb Ru Ru Hg Hg Ru Pb Pb Ge, ×1, 14.08, +18.2
Ge Ge Ge Pb Ru Ru Hg Hg Ru Pb Pb Pb, ×1, 13.98, +18.4
Ge Ge Pb Ru Ru Pb Hg Hg Ge Pb Pb Ru, ×1, 13.90, +11.2
Ru Pb Ge Ge Ru Ge Hg Hg Pb Pb Ru Pb, ×1, 13.45, +11.6
Ge Ru Pb Ru Ru Ge Hg Hg Ge Pb Pb Pb, ×1, 14.12, +15.0
Ru Ge Ge Ru Ru Pb Hg Hg Pb Pb Pb Ge, ×1, 13.79, +6.4
Ge Pb Ge Ru Ru Ge Hg Hg Ru Pb Pb Pb, ×1, 13.82, +5.0
Ge Ru Ge Ru Pb Ru Hg Hg Ge Pb Pb Pb, ×1, 13.98, +14.3
Ge Pb Ru Ru Ge Ru Hg Hg Pb Pb Ge Pb, ×1, 13.75, +11.2
Ge Pb Ru Ru Ge Ru Hg Hg Ge Pb Pb Pb, ×1, 13.94, +16.9
Ge Ru Ge Ru Pb Ru Hg Hg Pb Pb Ge Pb, ×1, 13.68, +17.1
Ge Ge Ge Ru Ru Pb Hg Hg Pb Pb Ru Pb, ×1, 13.62, +5.2
Ge Ru Pb Ru Ru Ge Hg Hg Pb Pb Ge Pb, ×1, 13.78, +8.0
Ge Ge Ru Ru Pb Ge Hg Hg Ru Pb Pb Pb, ×1, 13.83, +17.3
Ge Pb Ge Ge Ru Ru Hg Hg Pb Pb Ru Pb, ×1, 13.55, +6.6
Ge Ge Ru Ru Pb Ru Hg Hg Ge Pb Pb Pb, ×1, 13.98, +15.2
Ge Pb Ge Ru Ge Ru Hg Hg Pb Pb Pb Ru, ×1, 13.74, +13.6
Ru Pb Ge Ru Ru Ge Hg Hg Ge Pb Pb Pb, ×1, 13.95, +8.8
Ge Pb Ge Ru Ru Ru Hg Hg Pb Pb Ge Pb, ×1, 13.64, 0.0

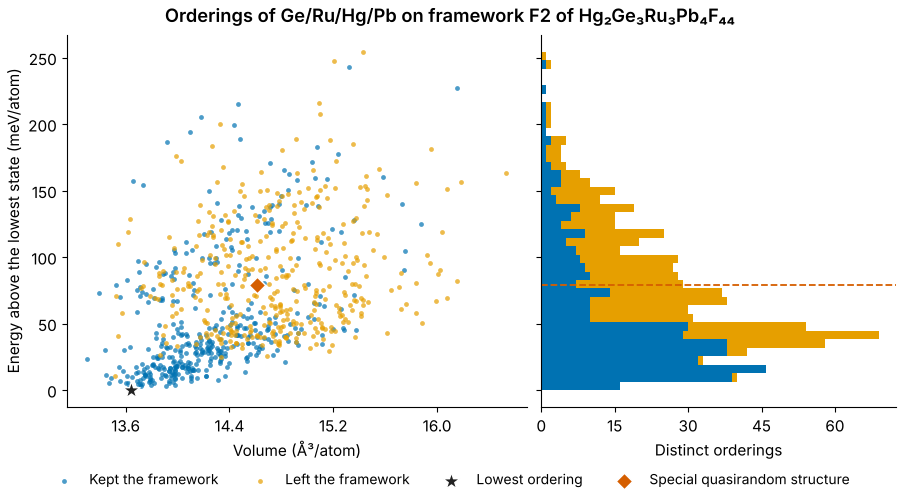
A sample of 790 orderings of Ge/Ru/Hg/Pb in the 56-atom cell of framework F2, weighted towards low energies, lies from 0.0 to +254.5 meV/atom once relaxed. The special quasirandom structure lies at +79.0. In 380 the atoms left the framework.
